# Phonon polaritons: Tb2H5Cl, polymorph S1

The nominal charges in Tb2H5Cl are Tb +3, H -1 and Cl -1.

The modes are from r²SCAN+rVV10, and the response to a field from r²SCAN, in our DFT code. The log of the vibrations tells of the 4f electrons.

Light and a polar vibration of the same frequency mix into a phonon polariton. Its wave vector is k = 2πν√ε(ν), where ε(ν) is ε∞ plus each mode's S/(ν₀² − ν²). The strengths S follow from the Born charges and the modes, and are printed in the log of the infrared spectrum.

With ε∞ of 6.043, 6.043 and 4.467 along x, y and z, and without damping, these give the following. A dash marks a negative permittivity, at which no wave travels. Only the diagonal is used, which is approximate in a crystal of this low symmetry.

| cm⁻¹ | ε xx | ε yy | ε zz | k/2π along x, y, z's fields (cm⁻¹) |
| --- | --- | --- | --- | --- |
| 20.4 | 14.02 | 14.06 | 6.49 | 76 76 52 |
| 40.4 | 14.24 | 14.27 | 6.53 | 152 153 103 |
| 60.4 | 13.79 | 13.84 | 6.62 | 224 225 155 |
| 80.4 | 14.31 | 14.36 | 7.06 | 304 305 214 |
| 100.4 | 15.19 | 15.10 | 6.42 | 391 390 254 |
| 120.4 | 15.43 | 15.47 | 6.13 | 473 474 298 |
| 140.4 | 17.79 | 17.82 | 6.44 | 592 593 356 |
| 160.4 | 27.21 | 27.36 | 6.70 | 837 839 415 |
| 180.4 | 6.33 | 6.20 | 6.88 | 454 449 473 |
| 200.4 | 6.98 | 16.83 | 7.32 | 529 822 542 |
| 220.4 | 11.20 | 11.19 | 8.11 | 738 737 628 |
| 240.4 | 12.02 | 12.05 | 10.57 | 833 835 782 |
| 260.4 | 12.54 | 12.58 | -40.74 | 922 924 – |
| 280.4 | 12.96 | 13.00 | 1.93 | 1009 1011 389 |
| 300.4 | 13.33 | 13.37 | 3.89 | 1097 1099 593 |
| 320.4 | 13.69 | 13.74 | 4.59 | 1185 1188 687 |
| 340.4 | 14.06 | 14.12 | 4.97 | 1277 1279 759 |
| 360.4 | 14.47 | 14.52 | 5.24 | 1371 1373 825 |
| 380.4 | 14.91 | 14.97 | 5.51 | 1469 1472 893 |
| 400.4 | 15.41 | 15.47 | 4.27 | 1572 1575 828 |
| 420.4 | 15.99 | 16.05 | 5.42 | 1681 1684 979 |
| 440.4 | 16.67 | 16.74 | 5.60 | 1798 1802 1042 |
| 460.4 | 17.48 | 17.56 | 5.74 | 1925 1929 1103 |
| 480.4 | 18.48 | 18.57 | 5.87 | 2065 2070 1164 |
| 500.4 | 19.75 | 19.84 | 6.02 | 2224 2229 1228 |
| 520.4 | 21.42 | 21.52 | 6.25 | 2409 2414 1301 |
| 540.4 | 23.73 | 23.85 | 6.41 | 2632 2639 1368 |
| 560.4 | 27.20 | 27.34 | 6.87 | 2922 2930 1469 |
| 580.4 | 33.17 | 33.37 | 8.08 | 3343 3353 1649 |
| 600.4 | 46.87 | 47.20 | 63.70 | 4111 4125 4792 |
| 620.4 | 138.42 | 140.21 | 3.36 | 7299 7346 1137 |
| 640.4 | -27.90 | -27.93 | 4.73 | – – 1393 |
| 660.4 | 11.45 | 11.59 | 5.24 | 2235 2248 1512 |
| 680.4 | 41.65 | 42.23 | 5.58 | 4391 4421 1607 |
| 700.4 | 739.31 | 863.53 | 5.94 | 19044 20582 1707 |
| 720.4 | -49.25 | -49.05 | 6.22 | – – 1796 |
| 740.4 | -20.84 | -20.86 | 84.67 | – – 6813 |
| 760.4 | -10.96 | -11.00 | 5.34 | – – 1757 |
| 780.4 | -5.41 | -5.45 | 5.81 | – – 1882 |
| 800.4 | 2.17 | 2.46 | 5.98 | 1179 1256 1958 |
| 820.4 | 0.52 | 0.55 | 6.25 | 594 607 2051 |
| 840.4 | 4.21 | 4.24 | 6.51 | 1725 1730 2145 |
| 860.4 | 10.40 | 10.43 | 7.06 | 2775 2778 2286 |
| 880.4 | 99.65 | 92.83 | 6.50 | 8789 8483 2245 |
| 900.4 | -5.40 | -5.71 | 7.04 | – – 2389 |
| 920.4 | 18.06 | 17.98 | 7.52 | 3912 3903 2524 |
| 940.4 | -12.64 | -12.72 | 8.24 | – – 2700 |
| 960.4 | -4.38 | -4.44 | 10.04 | – – 3044 |
| 980.4 | -1.74 | -1.79 | -14.36 | – – – |
| 1000.4 | -0.19 | -0.23 | 6.02 | – – 2454 |
| 1020.4 | 0.95 | 0.92 | 8.74 | 995 977 3017 |
| 1040.4 | 1.94 | 1.91 | 7.54 | 1450 1439 2856 |
| 1060.4 | 3.10 | 3.07 | 9.36 | 1867 1859 3244 |
| 1080.4 | 8.19 | 8.05 | 11.41 | 3091 3065 3649 |
| 1100.4 | 1.22 | 1.17 | 15.00 | 1217 1192 4262 |
| 1120.4 | 2.78 | 2.75 | 24.39 | 1868 1859 5533 |
| 1140.4 | 3.57 | 3.56 | 137.55 | 2156 2151 13375 |
| 1160.4 | 4.32 | 4.32 | -24.76 | 2413 2411 – |
| 1180.4 | 3.91 | 3.97 | -8.73 | 2334 2352 – |
| 1200.4 | 5.19 | 5.18 | -3.96 | 2734 2732 – |
| 1220.4 | 6.04 | 6.04 | 1.73 | 3000 2999 1603 |
| 1240.4 | 7.38 | 7.37 | -0.77 | 3369 3368 – |
| 1260.4 | 8.63 | 8.64 | 0.22 | 3703 3705 596 |
| 1280.4 | 12.46 | 12.49 | 0.92 | 4520 4524 1226 |
| 1300.4 | -37.26 | -41.50 | 1.67 | – – 1679 |
| 1320.4 | 55.38 | 55.90 | 1.47 | 9826 9872 1599 |
| 1340.4 | -9.71 | -9.78 | 1.88 | – – 1840 |
| 1360.4 | -1.44 | -1.48 | 2.15 | – – 1996 |
| 1380.4 | -3.95 | -3.62 | 2.37 | – – 2124 |
| 1400.4 | 32.93 | 26.86 | 2.54 | 8037 7257 2233 |
| 1420.4 | -1.76 | -1.88 | 2.69 | – – 2331 |
| 1440.4 | 0.37 | 0.32 | 2.82 | 882 820 2420 |
| 1460.4 | 1.28 | 1.25 | 2.93 | 1653 1630 2501 |
| 1480.4 | 1.84 | 1.82 | 3.03 | 2011 1995 2578 |
| 1500.4 | 2.25 | 2.22 | 3.12 | 2250 2238 2650 |
| 1520.4 | 2.56 | 2.54 | 3.20 | 2433 2423 2719 |
| 1540.4 | 2.81 | 2.79 | 3.27 | 2584 2575 2785 |
| 1560.4 | 3.03 | 3.01 | 3.33 | 2714 2706 2849 |
| 1580.4 | 3.21 | 3.19 | 3.39 | 2830 2822 2910 |
| 1600.4 | 3.36 | 3.35 | 3.44 | 2935 2928 2970 |
| 1620.4 | 3.50 | 3.49 | 3.49 | 3033 3026 3028 |
| 1640.4 | 3.63 | 3.61 | 3.54 | 3124 3118 3085 |
| 1660.4 | 3.74 | 3.73 | 3.58 | 3211 3205 3140 |
| 1680.4 | 3.84 | 3.83 | 3.61 | 3293 3287 3195 |
| 1700.4 | 3.93 | 3.92 | 3.65 | 3372 3367 3249 |
| 1720.4 | 4.02 | 4.01 | 3.68 | 3448 3443 3302 |
| 1740.4 | 4.10 | 4.08 | 3.71 | 3522 3517 3354 |
| 1760.4 | 4.17 | 4.16 | 3.74 | 3594 3589 3405 |
| 1780.4 | 4.24 | 4.23 | 3.77 | 3664 3660 3456 |

Where some of the whole tensor's principal values are negative and others positive the crystal is hyperbolic, and guides light on cones. These are the ranges over which the number of negative values stays the same, leaving out those narrower than 3 cm⁻¹:

| From (cm⁻¹) | To (cm⁻¹) | Signs |
| --- | --- | --- |
| 167 | 174 | two negative |
| 259 | 271 | one principal value negative |
| 602 | 609 | one principal value negative |
| 627 | 652 | two negative |
| 702 | 740 | two negative |
| 743 | 799 | two negative |
| 802 | 817 | two negative |
| 883 | 907 | two negative |
| 927 | 933 | two negative |
| 933 | 978 | two negative |
| 978 | 984 | all three negative |
| 985 | 1003 | two negative |
| 1086 | 1095 | two negative |
| 1144 | 1175 | one principal value negative |
| 1177 | 1219 | one principal value negative |
| 1222 | 1244 | one principal value negative |
| 1245 | 1255 | one principal value negative |
| 1323 | 1327 | two negative |
| 1329 | 1367 | two negative |
| 1403 | 1435 | two negative |

A flat face binds a surface polariton near where ε rises through −1, and a small sphere resonates where it rises through −2. Taking each axis as if it were isotropic, and leaving out crossings that lie within 1 cm⁻¹ of a mode with strength along that axis:

| Axis | ε = −1 (cm⁻¹) | ε = −2 (cm⁻¹) |
| --- | --- | --- |
| x | 651, 797, 813, 906, 989, 1093, 1303, 1311, 1327, 1362, 1381, 1425 | 173, 651, 795, 809, 905, 978, 1091, 1302, 1311, 1327, 1358, 1419 |
| y | 651, 797, 813, 906, 989, 1093, 1303, 1311, 1327, 1363, 1381, 1426 | 173, 651, 795, 809, 905, 978, 1091, 1303, 1311, 1327, 1358, 1420 |
| z | 270, 608, 742, 984, 1218, 1237, 1309 | 269, 607, 742, 983, 1214, 1227 |

With a break of under 0.5 cm⁻¹ taken as none, the widest band in which ε is under −1 is 701.7–797.2 cm⁻¹ along x, 701.5–797.2 cm⁻¹ along y and 1144.0–1218.0 cm⁻¹ along z. Such a band can end within 1 cm⁻¹ of a mode, and so at a crossing that the table leaves out.

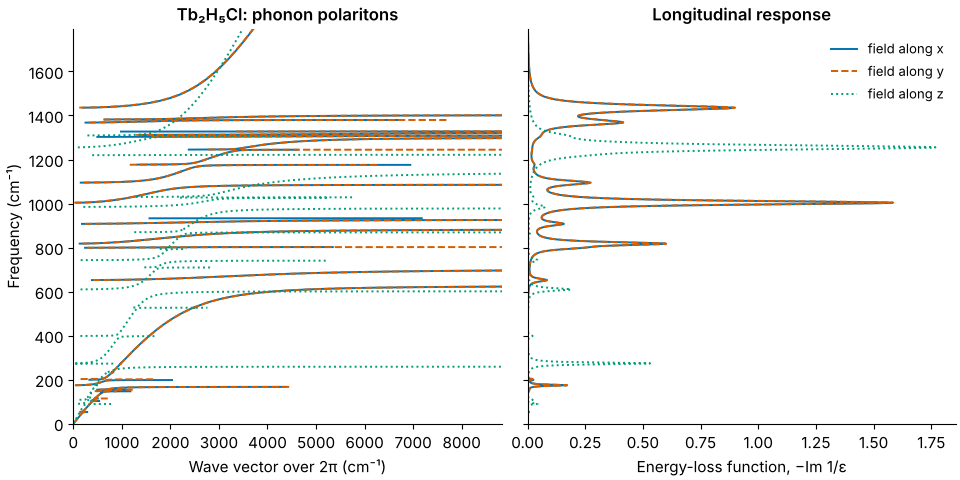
Left: the dispersion of light in polymorph S1 of Tb2H5Cl, without damping, for a field along each Cartesian axis. No wave travels where a curve is missing. Right: the energy-loss function with the assumed widths, which peaks at the longitudinal frequencies.

The widest ranges over which it is hyperbolic without a break, on a grid with steps of 0.30 cm⁻¹, are 743–799, 933–978 and 1176–1219 cm⁻¹.
